# Core-level photoemission: PoGeO3, polymorph S7

The nominal charges in PoGeO3 are Po +2, Ge +4 and O -2.

A core electron's binding energy is the cost of taking it out, and has two parts. The first is the depth of its level in the ground state, which follows the electrostatic potential at the atom. The second is the energy that the other electrons gain as they screen the hole. The second's change between crystals can outweigh the first's, so both are calculated. What the hole adds to the depth is E(hole) − E(ground) + the level in that supercell + the images' correction, or in a metal less the Fermi level in place of that correction. Softer PAW files move the zero of all levels, so a supercell's level differs from that in the crystal's own cell.

The depths come from the crystal's own cell, in r²SCAN at a cutoff of 500 eV, on the structure that r²SCAN+rVV10 relaxed. They are repeated in LAK, a meta-GGA of another design, for an error bar. A level includes exchange and correlation, and feels the potential over its own shell, so its shifts differ from shell to shell, and from those of the electrostatic potential at the core. The holes are made one at a time in supercells, in the same functional at 450 eV with the atoms held, and with softer PAW files for the atoms that only screen. They are made on sites that are picked to differ in depth and in neighbours, and each other site takes the screening of the one that is most like it in both.

Every energy with a hole holds a constant of that atom's PAW file, so the sums below aren't binding energies, and only their differences between crystals or sites have meaning. Each crystal's energies are counted from its own valence top, or from its Fermi level if it has no gap. A spectrometer counts from the Fermi level, whose place in a gap depends on the sample, so a measurement would shift all of one insulator's lines together, and their spacings are the safer test. Spin–orbit partners, multiplets and satellites aren't calculated.

Polymorph S7 has the space group Cc and 20 atoms in its cell. Taken as metals: Po. Within 0.1 Å S7 has the symmetry C2/c, so small splittings between sites which that makes alike may be left over from the relaxation. Po is taken as a metal, but on this k-mesh has 0.43 eV between its filled and empty levels. Its zero, and any shift between it and another phase, is unsure by about that much, which ± leaves out.

For reference, GeO2, PoO2 and Po are relaxed in the same way and put through the same calculation. They made up the lowest mixture of competing phases at 0 K in the learned potential of the structure search. DFT may favour another mixture, so a sample that split could hold other phases, with other spectra.

## PoGeO3, polymorph S7

Within 0.02 Å its space group is Cc, and its cell of 20 atoms has these vectors in Å, which fix x, y and z: a₁ = (4.8670, -0.0258, 0.3379); a₂ = (-1.7670, 6.6230, -0.0690); a₃ = (0.2880, -3.3820, 8.6023). Each atom's number in VASP's tables for this cell (a supercell has its own), its site and its fractional coordinates are:

```
  1 O1    0.86485 0.89530 0.08459
  2 O1    0.36501 0.81054 0.91538
  3 O2    0.63303 0.03853 0.76260
  4 O3    0.16718 0.96617 0.59313
  5 O2    0.13302 0.27598 0.23745
  6 O3    0.66684 0.37313 0.40693
  7 O4    0.33327 0.62692 0.59300
  8 O5    0.86784 0.72429 0.76260
  9 O4    0.83271 0.03387 0.40690
 10 O5    0.36764 0.96167 0.23734
 11 O6    0.63589 0.18978 0.08460
 12 O6    0.13608 0.10505 0.91538
 13 Ge1   0.75050 0.95771 0.91485
 14 Ge2   0.75030 0.13110 0.26157
 15 Ge2   0.25034 0.86901 0.73838
 16 Ge1   0.25037 0.04267 0.08512
 17 Po1   0.74807 0.72011 0.44217
 18 Po2   0.24977 0.60311 0.20567
 19 Po2   0.74969 0.39730 0.79452
 20 Po1   0.24759 0.27775 0.55782
```

| Site | Atoms in the cell | Neighbours (within 1.2 times either atom's nearest, as they are or scaled by covalent radii, with no atom but hydrogen between; a cation among anions lists only those) |
| --- | --- | --- |
| O1 | 2 | 3 Ge at 1.89–1.98 Å |
| O2 | 2 | 2 Ge at 1.88–1.91 Å; 1 Po at 2.28 Å |
| O3 | 2 | 1 Ge at 1.82 Å; 2 Po at 2.21–2.44 Å |
| O4 | 2 | 1 Ge at 1.82 Å; 2 Po at 2.22–2.42 Å |
| O5 | 2 | 2 Ge at 1.88–1.90 Å; 1 Po at 2.29 Å |
| O6 | 2 | 3 Ge at 1.89–1.98 Å |
| Ge1 | 2 | 6 O at 1.88–1.94 Å |
| Ge2 | 2 | 6 O at 1.82–1.98 Å |
| Po1 | 2 | 4 O at 2.21–2.44 Å |
| Po2 | 2 | 2 O at 2.28 Å |

The ground state in r²SCAN, on a 5×4×3 mesh, where the highest filled level is at 4.2721 and the lowest empty one at 5.2628 eV. Its core levels, by atom, are:

```
       N       E                     dE             d eps       ncg     rms          rms(c)
DAV:   9    -0.391283051781E+03   -0.30731E-05   -0.16178E-05  5758   0.444E-02
   1 F= -.39128305E+03 E0= -.39128305E+03  d E =-.255486E-99

the core state eigenenergies are
   1-  1s   -514.4337
   2-  1s   -514.4354
   3-  1s   -514.5085
   4-  1s   -514.0220
   5-  1s   -514.5054
   6-  1s   -514.0207
   7-  1s   -514.0224
   8-  1s   -514.5062
   9-  1s   -514.0234
  10-  1s   -514.5088
  11-  1s   -514.4382
  12-  1s   -514.4339
  13-  1s -11019.7906  2s  -1385.0373  2p  -1213.2992  3s   -169.1240  3p   -115.4769
       3d    -27.0589
  14-  1s -11019.6988  2s  -1384.9282  2p  -1213.1926  3s   -168.9745  3p   -115.3252
       3d    -26.8972
  15-  1s -11019.6967  2s  -1384.9262  2p  -1213.1906  3s   -168.9732  3p   -115.3239
       3d    -26.8961
  16-  1s -11019.7897  2s  -1385.0365  2p  -1213.2983  3s   -169.1235  3p   -115.4763
       3d    -27.0583
  17-  1s -93464.6050  2s -16908.9040  2p -14428.7296  3s  -4120.4082  3p  -3412.6468
       3d  -2715.5813  4s   -966.0677  4p   -733.1030  4d   -470.2929  4f   -181.9268
       5p   -105.8781
  18-  1s -93463.5986  2s -16907.9322  2p -14427.7562  3s  -4119.4446  3p  -3411.6832
       3d  -2714.6195  4s   -965.1037  4p   -732.1392  4d   -469.3299  4f   -180.9643
       5p   -104.8977
  19-  1s -93463.5999  2s -16907.9335  2p -14427.7574  3s  -4119.4458  3p  -3411.6843
       3d  -2714.6207  4s   -965.1048  4p   -732.1403  4d   -469.3310  4f   -180.9654
       5p   -104.8986
  20-  1s -93464.6060  2s -16908.9049  2p -14428.7305  3s  -4120.4090  3p  -3412.6477
       3d  -2715.5821  4s   -966.0684  4p   -733.1037  4d   -470.2936  4f   -181.9276
       5p   -105.8785
```

The ground state in LAK, on a 5×4×3 mesh, where the highest filled level is at 4.6024 and the lowest empty one at 5.6360 eV. Its core levels, by atom, are:

```
       N       E                     dE             d eps       ncg     rms          rms(c)
DAV:  10     0.184467923994E+03    0.33016E-05   -0.30396E-06  3968   0.285E-02
   1 F= 0.18446792E+03 E0= 0.18446792E+03  d E =-.688886-126

the core state eigenenergies are
   1-  1s   -514.8744
   2-  1s   -514.8760
   3-  1s   -514.8708
   4-  1s   -514.3136
   5-  1s   -514.8677
   6-  1s   -514.3119
   7-  1s   -514.3131
   8-  1s   -514.8692
   9-  1s   -514.3144
  10-  1s   -514.8718
  11-  1s   -514.8792
  12-  1s   -514.8748
  13-  1s -11032.7655  2s  -1391.4741  2p  -1220.4896  3s   -172.2061  3p   -118.2154
       3d    -28.8734
  14-  1s -11032.6324  2s  -1391.3257  2p  -1220.3435  3s   -172.0190  3p   -118.0263
       3d    -28.6742
  15-  1s -11032.6301  2s  -1391.3236  2p  -1220.3413  3s   -172.0176  3p   -118.0249
       3d    -28.6729
  16-  1s -11032.7645  2s  -1391.4732  2p  -1220.4887  3s   -172.2055  3p   -118.2147
       3d    -28.8728
  17-  1s -93499.6262  2s -16931.9199  2p -14454.2780  3s  -4130.8812  3p  -3423.7874
       3d  -2728.0866  4s   -971.0064  4p   -737.9767  4d   -475.3060  4f   -186.5156
       5p   -107.6106
  18-  1s -93498.7420  2s -16931.0684  2p -14453.4250  3s  -4130.0324  3p  -3422.9383
       3d  -2727.2399  4s   -970.1526  4p   -737.1224  4d   -474.4520  4f   -185.6618
       5p   -106.7457
  19-  1s -93498.7433  2s -16931.0697  2p -14453.4263  3s  -4130.0336  3p  -3422.9396
       3d  -2727.2412  4s   -970.1538  4p   -737.1236  4d   -474.4532  4f   -185.6629
       5p   -106.7467
  20-  1s -93499.6272  2s -16931.9209  2p -14454.2790  3s  -4130.8821  3p  -3423.7883
       3d  -2728.0875  4s   -971.0072  4p   -737.9775  4d   -475.3068  4f   -186.5164
       5p   -107.6112
```

A level's depth is the highest filled level less its own energy:

| Site | Shell | Depth in r²SCAN (eV) | Depth in LAK (eV) |
| --- | --- | --- | --- |
| O1 | 1s | 518.707 | 519.478 |
| O2 | 1s | 518.779 | 519.472 |
| O3 | 1s | 518.293 | 518.915 |
| O4 | 1s | 518.295 | 518.916 |
| O5 | 1s | 518.780 | 519.473 |
| O6 | 1s | 518.708 | 519.479 |
| Ge1 | 3d | 31.331 | 33.476 |
| Ge2 | 3d | 31.169 | 33.276 |
| Po1 | 4f | 186.199 | 191.118 |
| Po2 | 4f | 185.237 | 190.265 |

Its holes are made in a supercell of 60 atoms, in which a hole's images lie at least 9.4 Å away. The electron leaves the cell, whose charge a uniform background cancels.

The charge's images are screened by the electrons' permittivity, which r²SCAN gives, for independent particles and at zero frequency, as:

```
  frequency dependent      REAL DIELECTRIC FUNCTION (independent particle, no local field effects) density-density
     E(ev)        X           Y           Z
  ------------------------------------------------
    0.000000   11.749281    6.698938    9.332484
```

Only the diagonal is shown and used.

With it, Ewald's sum for a point charge in this supercell gives 0.243 eV, which the images have taken off the hole's energy and is added back.

A hole in O1's 1s shell, on a 3×3×3 mesh. The settings with the hole are below, and then the last cycles without it and with it.

```
ENCUT = 450
LREAL = Auto
NBANDS = 177
ISMEAR = 0
SIGMA = 0.03
METAGGA = R2SCAN
ICORELEVEL = 2
CLNT = 1
CLN = 1
CLL = 0
CLZ = 1
NELECT = 336.0

       N       E                     dE             d eps       ncg     rms          rms(c)
DAV:   8    -0.117574784047E+04    0.10042E-03   -0.53573E-04  4984   0.662E-02    0.560E-02
DAV:   9    -0.117574784591E+04   -0.54328E-05   -0.13898E-04  3079   0.504E-02
   1 F= -.11757478E+04 E0= -.11757478E+04  d E =-.744482E-13
the core state eigenenergies are
   1-  1s   -513.4756

       N       E                     dE             d eps       ncg     rms          rms(c)
DAV:  13    -0.130777763213E+04   -0.10081E-03   -0.10982E-03  5000   0.821E-02    0.616E-02
DAV:  14    -0.130777763644E+04   -0.43153E-05   -0.19394E-04  3392   0.579E-02
   1 F= -.13077776E+04 E0= -.13077776E+04  d E =-.346345E-25
```

VASP's list of core levels for the supercell without the hole has it at -513.4756 eV. So the hole adds (-1307.778) − (-1175.748) + (-513.476) + 0.243 = -645.262 eV to the level's depth.

A hole in O3's 1s shell, on a 3×3×3 mesh. The settings with the hole are below, and then the last cycles without it and with it.

```
ENCUT = 450
LREAL = Auto
NBANDS = 177
ISMEAR = 0
SIGMA = 0.03
METAGGA = R2SCAN
ICORELEVEL = 2
CLNT = 1
CLN = 1
CLL = 0
CLZ = 1
NELECT = 336.0

       N       E                     dE             d eps       ncg     rms          rms(c)
DAV:   8    -0.117573721686E+04    0.16354E-03   -0.82606E-04  6328   0.123E-01    0.996E-02
DAV:   9    -0.117573722837E+04   -0.11512E-04   -0.17670E-04  3584   0.372E-02
   1 F= -.11757372E+04 E0= -.11757372E+04  d E =-.189798E-14
the core state eigenenergies are
   1-  1s   -513.0433

       N       E                     dE             d eps       ncg     rms          rms(c)
DAV:  14    -0.130877782038E+04    0.26080E-03   -0.54909E-04  5240   0.125E-01    0.335E-01
DAV:  15    -0.130877783082E+04   -0.10442E-04   -0.22824E-04  3784   0.506E-02
   1 F= -.13087778E+04 E0= -.13087778E+04  d E =-.802210E-19
```

VASP's list of core levels for the supercell without the hole has it at -513.0433 eV. So the hole adds (-1308.778) − (-1175.737) + (-513.043) + 0.243 = -645.841 eV to the level's depth.

A hole in O5's 1s shell, on a 3×3×3 mesh. The settings with the hole are below, and then the last cycles without it and with it.

```
ENCUT = 450
LREAL = Auto
NBANDS = 177
ISMEAR = 0
SIGMA = 0.03
METAGGA = R2SCAN
ICORELEVEL = 2
CLNT = 1
CLN = 1
CLL = 0
CLZ = 1
NELECT = 336.0

       N       E                     dE             d eps       ncg     rms          rms(c)
DAV:   8    -0.117573957401E+04    0.87068E-04   -0.49149E-04  4776   0.668E-02    0.785E-02
DAV:   9    -0.117573958215E+04   -0.81397E-05   -0.13435E-04  3072   0.488E-02
   1 F= -.11757396E+04 E0= -.11757396E+04  d E =-.919437E-14
the core state eigenenergies are
   1-  1s   -513.5332

       N       E                     dE             d eps       ncg     rms          rms(c)
DAV:  19    -0.130794427494E+04    0.17485E-04   -0.24626E-03  5328   0.132E-01    0.220E-01
DAV:  20    -0.130794426036E+04    0.14587E-04   -0.79111E-05  3112   0.395E-02
   1 F= -.13079443E+04 E0= -.13079443E+04  d E =-.209760E-18
```

VASP's list of core levels for the supercell without the hole has it at -513.5332 eV. So the hole adds (-1307.944) − (-1175.740) + (-513.533) + 0.243 = -645.495 eV to the level's depth.

A hole in Ge1's 3d shell, on a 3×3×3 mesh. The settings with the hole are below, and then the last cycles without it and with it.

```
ENCUT = 450
LREAL = Auto
NBANDS = 177
ISMEAR = 0
SIGMA = 0.03
METAGGA = R2SCAN
ICORELEVEL = 2
CLNT = 2
CLN = 3
CLL = 2
CLZ = 1
NELECT = 336.0

       N       E                     dE             d eps       ncg     rms          rms(c)
DAV:   7    -0.117576105401E+04    0.20263E-04   -0.24697E-03  5861   0.129E-01    0.237E-01
DAV:   8    -0.117576104084E+04    0.13177E-04   -0.33515E-04  4888   0.408E-02
   1 F= -.11757610E+04 E0= -.11757610E+04  d E =-.697579E-13
the core state eigenenergies are
  37-  1s -11018.7296  2s  -1383.9772  2p  -1212.2390  3s   -168.0659  3p   -114.4189
       3d    -26.0015

       N       E                     dE             d eps       ncg     rms          rms(c)
DAV:  14    -0.119317887729E+04   -0.15253E-04   -0.71924E-04  5536   0.761E-02    0.699E-02
DAV:  15    -0.119317888078E+04   -0.34837E-05   -0.11671E-04  2856   0.355E-02
   1 F= -.11931789E+04 E0= -.11931789E+04  d E =-.120147E-16
```

VASP's list of core levels for the supercell without the hole has it at -26.0015 eV. So the hole adds (-1193.179) − (-1175.761) + (-26.002) + 0.243 = -43.176 eV to the level's depth.

A hole in Ge2's 3d shell, on a 3×3×3 mesh. The settings with the hole are below, and then the last cycles without it and with it.

```
ENCUT = 450
LREAL = Auto
NBANDS = 177
ISMEAR = 0
SIGMA = 0.03
METAGGA = R2SCAN
ICORELEVEL = 2
CLNT = 2
CLN = 3
CLL = 2
CLZ = 1
NELECT = 336.0

       N       E                     dE             d eps       ncg     rms          rms(c)
DAV:   7    -0.117576011036E+04   -0.79572E-04   -0.39458E-03  5623   0.169E-01    0.303E-01
DAV:   8    -0.117576012004E+04   -0.96846E-05   -0.44814E-04  5382   0.453E-02
   1 F= -.11757601E+04 E0= -.11757601E+04  d E =-.375586E-20
the core state eigenenergies are
  37-  1s -11018.6278  2s  -1383.8580  2p  -1212.1223  3s   -167.9058  3p   -114.2567
       3d    -25.8292

       N       E                     dE             d eps       ncg     rms          rms(c)
DAV:  13    -0.119342853551E+04    0.49424E-03   -0.38652E-03  5211   0.180E-01    0.166E-01
DAV:  14    -0.119342852569E+04    0.98219E-05   -0.47900E-04  4896   0.598E-02
   1 F= -.11934285E+04 E0= -.11934285E+04  d E =-.202542E-18
```

VASP's list of core levels for the supercell without the hole has it at -25.8292 eV. So the hole adds (-1193.429) − (-1175.760) + (-25.829) + 0.243 = -43.255 eV to the level's depth.

A hole in Po1's 4f shell, on a 3×3×3 mesh. The settings with the hole are below, and then the last cycles without it and with it.

```
ENCUT = 450
LREAL = Auto
NBANDS = 183
ISMEAR = 0
SIGMA = 0.03
NELECT = 348.0
METAGGA = R2SCAN
ICORELEVEL = 2
CLNT = 3
CLN = 4
CLL = 3
CLZ = 1

       N       E                     dE             d eps       ncg     rms          rms(c)
DAV:  10    -0.117551699127E+04   -0.42441E-05   -0.72277E-04  6105   0.834E-02    0.326E-02
DAV:  11    -0.117551697260E+04    0.18672E-04   -0.83818E-05  2842   0.432E-02
   1 F= -.11755170E+04 E0= -.11755170E+04  d E =-.197734E-77
the core state eigenenergies are
  49-  1s -93463.6386  2s -16907.9408  2p -14427.7662  3s  -4119.4487  3p  -3411.6874
       3d  -2714.6214  4s   -965.1137  4p   -732.1497  4d   -469.3401  4f   -180.9743
       5p   -104.9322

       N       E                     dE             d eps       ncg     rms          rms(c)
DAV:  14    -0.150134608194E+04    0.14991E-03   -0.16935E-03  7577   0.131E-01    0.145E-01
DAV:  15    -0.150134606189E+04    0.20048E-04   -0.11995E-04  3390   0.356E-02
   1 F= -.15013461E+04 E0= -.15013461E+04  d E =-.194885E-18
```

VASP's list of core levels for the supercell without the hole has it at -180.9743 eV. So the hole adds (-1501.346) − (-1175.517) + (-180.974) + 0.243 = -506.560 eV to the level's depth.

A hole in Po2's 4f shell, on a 3×3×3 mesh. The settings with the hole are below, and then the last cycles without it and with it.

```
ENCUT = 450
LREAL = Auto
NBANDS = 183
ISMEAR = 0
SIGMA = 0.03
NELECT = 348.0
METAGGA = R2SCAN
ICORELEVEL = 2
CLNT = 3
CLN = 4
CLL = 3
CLZ = 1

       N       E                     dE             d eps       ncg     rms          rms(c)
DAV:   8    -0.117555952810E+04   -0.38303E-04   -0.12762E-03  7760   0.123E-01    0.565E-02
DAV:   9    -0.117555953014E+04   -0.20381E-05   -0.32685E-04  4386   0.704E-02
   1 F= -.11755595E+04 E0= -.11755595E+04  d E =-.813419E-92
the core state eigenenergies are
  49-  1s -93462.6377  2s -16906.9747  2p -14426.7984  3s  -4118.4910  3p  -3410.7297
       3d  -2713.6656  4s   -964.1562  4p   -731.1924  4d   -468.3837  4f   -180.0184
       5p   -103.9592

       N       E                     dE             d eps       ncg     rms          rms(c)
DAV:  13    -0.150247277546E+04   -0.36594E-04   -0.11116E-03  6189   0.101E-01    0.103E-01
DAV:  14    -0.150247272204E+04    0.53425E-04   -0.29694E-04  4475   0.712E-02
   1 F= -.15024727E+04 E0= -.15024727E+04  d E =-.237118E-20
```

VASP's list of core levels for the supercell without the hole has it at -180.0184 eV. So the hole adds (-1502.473) − (-1175.560) + (-180.018) + 0.243 = -506.689 eV to the level's depth.

| Site | Depth (eV) | Hole taken from | What it adds (eV) | Sum (eV) |
| --- | --- | --- | --- | --- |
| O1 | 518.707 | O1 | -645.262 | -126.556 |
| O2 | 518.779 | O5 | -645.495 | -126.716 |
| O3 | 518.293 | O3 | -645.841 | -127.547 |
| O4 | 518.295 | O3 | -645.841 | -127.546 |
| O5 | 518.780 | O5 | -645.495 | -126.715 |
| O6 | 518.708 | O1 | -645.262 | -126.554 |
| Ge1 | 31.331 | Ge1 | -43.176 | -11.846 |
| Ge2 | 31.169 | Ge2 | -43.255 | -12.086 |
| Po1 | 186.199 | Po1 | -506.560 | -320.361 |
| Po2 | 185.237 | Po2 | -506.689 | -321.452 |

## GeO2, a competing phase

Within 0.02 Å its space group is P42/mnm, and its cell of 6 atoms has these vectors in Å, which fix x, y and z: a₁ = (0.0000, 0.0000, 2.8762); a₂ = (4.4013, 0.0000, 0.0000); a₃ = (0.0000, 4.4013, 0.0000). Each atom's number in VASP's tables for this cell (a supercell has its own), its site and its fractional coordinates are:

```
  1 O1    0.50000 0.80570 0.19430
  2 O1    0.50000 0.19430 0.80570
  3 O1    0.00000 0.69430 0.69430
  4 O1    0.00000 0.30570 0.30570
  5 Ge1   0.50000 0.50000 0.50000
  6 Ge1   0.00000 0.00000 0.00000
```

| Site | Atoms in the cell | Neighbours (within 1.2 times either atom's nearest, as they are or scaled by covalent radii, with no atom but hydrogen between; a cation among anions lists only those) |
| --- | --- | --- |
| O1 | 4 | 3 Ge at 1.88–1.90 Å |
| Ge1 | 2 | 6 O at 1.88–1.90 Å |

The ground state in r²SCAN, on a 8×5×5 mesh, where the highest filled level is at 5.2308 and the lowest empty one at 7.7192 eV. Its core levels, by atom, are:

```
       N       E                     dE             d eps       ncg     rms          rms(c)
DAV:   8    -0.626450813648E+02   -0.54969E-06   -0.28939E-07  1416   0.772E-03
   1 F= -.62645081E+02 E0= -.62645081E+02  d E =-.114970E-11

the core state eigenenergies are
   1-  1s   -512.4977
   2-  1s   -512.4977
   3-  1s   -512.4977
   4-  1s   -512.4977
   5-  1s -11018.2694  2s  -1383.4620  2p  -1211.7307  3s   -167.4575  3p   -113.8048
       3d    -25.3590
   6-  1s -11018.2694  2s  -1383.4620  2p  -1211.7307  3s   -167.4575  3p   -113.8048
       3d    -25.3590
```

The ground state in LAK, on a 8×5×5 mesh, where the highest filled level is at 5.4150 and the lowest empty one at 8.2624 eV. Its core levels, by atom, are:

```
       N       E                     dE             d eps       ncg     rms          rms(c)
DAV:  10    -0.495577244371E+01    0.77272E-06   -0.19026E-07  1384   0.607E-03
   1 F= -.49557724E+01 E0= -.49557724E+01  d E =-.122192E-30

the core state eigenenergies are
   1-  1s   -512.9234
   2-  1s   -512.9234
   3-  1s   -512.9234
   4-  1s   -512.9234
   5-  1s -11031.2628  2s  -1389.9199  2p  -1218.9418  3s   -170.5592  3p   -116.5627
       3d    -27.1926
   6-  1s -11031.2628  2s  -1389.9199  2p  -1218.9418  3s   -170.5592  3p   -116.5627
       3d    -27.1926
```

A level's depth is the highest filled level less its own energy:

| Site | Shell | Depth in r²SCAN (eV) | Depth in LAK (eV) |
| --- | --- | --- | --- |
| O1 | 1s | 517.729 | 518.338 |
| Ge1 | 3d | 30.590 | 32.608 |

Its holes are made in a supercell of 48 atoms, in which a hole's images lie at least 8.5 Å away. The electron leaves the cell, whose charge a uniform background cancels.

The charge's images are screened by the electrons' permittivity, which r²SCAN gives, for independent particles and at zero frequency, as:

```
  frequency dependent      REAL DIELECTRIC FUNCTION (independent particle, no local field effects) density-density
     E(ev)        X           Y           Z          XY          YZ          ZX
  --------------------------------------------------------------------------------------------------------------
    0.000000    3.768288    3.768288    4.099826    0.000000    0.000000    0.000000
```

With it, Ewald's sum for a point charge in this supercell gives 0.702 eV, which the images have taken off the hole's energy and is added back.

A hole in O1's 1s shell, on a 3×3×3 mesh. The settings with the hole are below, and then the last cycles without it and with it.

```
ENCUT = 450
LREAL = Auto
NBANDS = 136
ISMEAR = 0
SIGMA = 0.03
METAGGA = R2SCAN
ICORELEVEL = 2
CLNT = 1
CLN = 1
CLL = 0
CLZ = 1
NELECT = 256.0

       N       E                     dE             d eps       ncg     rms          rms(c)
DAV:   7    -0.500783146378E+03    0.16193E-04   -0.74623E-04  3032   0.140E-01    0.275E-02
DAV:   8    -0.500783148911E+03   -0.25338E-05   -0.61960E-05  1448   0.406E-02
   1 F= -.50078315E+03 E0= -.50078315E+03  d E =-.551305E-21
the core state eigenenergies are
   1-  1s   -513.4415

       N       E                     dE             d eps       ncg     rms          rms(c)
DAV:  10    -0.632671070676E+03   -0.11291E-03   -0.13759E-03  2624   0.226E-01    0.495E-02
DAV:  11    -0.632671076372E+03   -0.56955E-05   -0.31206E-04  2136   0.756E-02
   1 F= -.63267108E+03 E0= -.63267108E+03  d E =-.925606E-16
```

VASP's list of core levels for the supercell without the hole has it at -513.4415 eV. So the hole adds (-632.671) − (-500.783) + (-513.442) + 0.702 = -644.627 eV to the level's depth.

A hole in Ge1's 3d shell, on a 3×3×3 mesh. The settings with the hole are below, and then the last cycles without it and with it.

```
ENCUT = 450
LREAL = Auto
NBANDS = 136
ISMEAR = 0
SIGMA = 0.03
METAGGA = R2SCAN
ICORELEVEL = 2
CLNT = 2
CLN = 3
CLL = 2
CLZ = 1
NELECT = 256.0

       N       E                     dE             d eps       ncg     rms          rms(c)
DAV:   6    -0.500809346479E+03    0.65363E-04   -0.89859E-04  2672   0.718E-02    0.176E-02
DAV:   7    -0.500809358247E+03   -0.11768E-04   -0.30979E-05  1280   0.199E-02
   1 F= -.50080936E+03 E0= -.50080936E+03  d E =-.608730E-21
the core state eigenenergies are
  33-  1s -11019.0921  2s  -1384.2853  2p  -1212.5539  3s   -168.2829  3p   -114.6302
       3d    -26.1850

       N       E                     dE             d eps       ncg     rms          rms(c)
DAV:  13    -0.518053499094E+03    0.18628E-04   -0.58912E-04  2240   0.897E-02    0.658E-02
DAV:  14    -0.518053484706E+03    0.14389E-04   -0.22075E-04  2048   0.502E-02
   1 F= -.51805348E+03 E0= -.51805348E+03  d E =-.177121E-16
```

VASP's list of core levels for the supercell without the hole has it at -26.1850 eV. So the hole adds (-518.053) − (-500.809) + (-26.185) + 0.702 = -42.727 eV to the level's depth.

| Site | Depth (eV) | Hole taken from | What it adds (eV) | Sum (eV) |
| --- | --- | --- | --- | --- |
| O1 | 517.729 | O1 | -644.627 | -126.899 |
| Ge1 | 30.590 | Ge1 | -42.727 | -12.137 |

## PoO2, a competing phase

Within 0.02 Å its space group is Pbca, and its cell of 24 atoms has these vectors in Å, which fix x, y and z: a₁ = (0.0000, 0.0000, -5.7173); a₂ = (0.0000, -5.7424, 0.0000); a₃ = (-10.8197, 0.0000, 0.0000). Each atom's number in VASP's tables for this cell (a supercell has its own), its site and its fractional coordinates are:

```
  1 O1    0.75042 0.21649 0.27954
  2 O1    0.25042 0.78351 0.72046
  3 O1    0.24868 0.71654 0.22131
  4 O1    0.74868 0.28346 0.77870
  5 O1    0.24868 0.28346 0.72131
  6 O1    0.74868 0.71654 0.27870
  7 O1    0.75042 0.78351 0.77954
  8 O1    0.25042 0.21649 0.22046
  9 O2    0.36555 0.40890 0.95206
 10 O2    0.86555 0.59110 0.04794
 11 O2    0.63520 0.90904 0.54836
 12 O2    0.13520 0.09096 0.45164
 13 O2    0.63520 0.09096 0.04836
 14 O2    0.13520 0.90904 0.95164
 15 O2    0.36555 0.59110 0.45206
 16 O2    0.86555 0.40890 0.54794
 17 Po1   0.46722 0.90471 0.36228
 18 Po1   0.96722 0.09529 0.63772
 19 Po1   0.53225 0.40437 0.13769
 20 Po1   0.03225 0.59563 0.86231
 21 Po1   0.53225 0.59563 0.63769
 22 Po1   0.03225 0.40437 0.36231
 23 Po1   0.46722 0.09529 0.86228
 24 Po1   0.96722 0.90471 0.13772
```

| Site | Atoms in the cell | Neighbours (within 1.2 times either atom's nearest, as they are or scaled by covalent radii, with no atom but hydrogen between; a cation among anions lists only those) |
| --- | --- | --- |
| O1 | 8 | 2 Po at 2.14–2.25 Å |
| O2 | 8 | 3 Po at 2.13–2.39 Å |
| Po1 | 8 | 5 O at 2.13–2.38 Å |

The ground state in r²SCAN, on a 4×4×2 mesh, where the highest filled level is at 3.3413 and the lowest empty one at 6.1661 eV. Its core levels, by atom, are:

```
       N       E                     dE             d eps       ncg     rms          rms(c)
DAV:   9    -0.596928823770E+03   -0.15735E-05   -0.33691E-06  3744   0.272E-02
   1 F= -.59692882E+03 E0= -.59692882E+03  d E =-.832297E-19

the core state eigenenergies are
   1-  1s   -514.2086
   2-  1s   -514.2086
   3-  1s   -514.2033
   4-  1s   -514.2033
   5-  1s   -514.2033
   6-  1s   -514.2033
   7-  1s   -514.2086
   8-  1s   -514.2086
   9-  1s   -514.3076
  10-  1s   -514.3076
  11-  1s   -514.3105
  12-  1s   -514.3105
  13-  1s   -514.3105
  14-  1s   -514.3105
  15-  1s   -514.3076
  16-  1s   -514.3076
  17-  1s -93464.7480  2s -16909.0308  2p -14428.8567  3s  -4120.5388  3p  -3412.7777
       3d  -2715.7101  4s   -966.2103  4p   -733.2467  4d   -470.4370  4f   -182.0715
       5p   -106.0538
  18-  1s -93464.7480  2s -16909.0308  2p -14428.8567  3s  -4120.5388  3p  -3412.7777
       3d  -2715.7101  4s   -966.2103  4p   -733.2467  4d   -470.4370  4f   -182.0715
       5p   -106.0538
  19-  1s -93464.7470  2s -16909.0299  2p -14428.8557  3s  -4120.5378  3p  -3412.7767
       3d  -2715.7092  4s   -966.2094  4p   -733.2457  4d   -470.4361  4f   -182.0706
       5p   -106.0528
  20-  1s -93464.7470  2s -16909.0299  2p -14428.8557  3s  -4120.5378  3p  -3412.7767
       3d  -2715.7092  4s   -966.2094  4p   -733.2457  4d   -470.4361  4f   -182.0706
       5p   -106.0528
  21-  1s -93464.7470  2s -16909.0299  2p -14428.8557  3s  -4120.5378  3p  -3412.7767
       3d  -2715.7092  4s   -966.2094  4p   -733.2457  4d   -470.4361  4f   -182.0706
       5p   -106.0528
  22-  1s -93464.7470  2s -16909.0299  2p -14428.8557  3s  -4120.5378  3p  -3412.7767
       3d  -2715.7092  4s   -966.2094  4p   -733.2457  4d   -470.4361  4f   -182.0706
       5p   -106.0528
  23-  1s -93464.7480  2s -16909.0308  2p -14428.8567  3s  -4120.5388  3p  -3412.7777
       3d  -2715.7101  4s   -966.2103  4p   -733.2467  4d   -470.4370  4f   -182.0715
       5p   -106.0538
  24-  1s -93464.7480  2s -16909.0308  2p -14428.8567  3s  -4120.5388  3p  -3412.7777
       3d  -2715.7101  4s   -966.2103  4p   -733.2467  4d   -470.4370  4f   -182.0715
       5p   -106.0538
```

The ground state in LAK, on a 4×4×2 mesh, where the highest filled level is at 3.5768 and the lowest empty one at 6.6288 eV. Its core levels, by atom, are:

```
       N       E                     dE             d eps       ncg     rms          rms(c)
DAV:   9     0.333561507454E+03   -0.23469E-05   -0.71012E-06  3732   0.211E-02
   1 F= 0.33356151E+03 E0= 0.33356151E+03  d E =-.341984E-23

the core state eigenenergies are
   1-  1s   -514.5277
   2-  1s   -514.5277
   3-  1s   -514.5229
   4-  1s   -514.5229
   5-  1s   -514.5229
   6-  1s   -514.5229
   7-  1s   -514.5277
   8-  1s   -514.5277
   9-  1s   -514.6685
  10-  1s   -514.6685
  11-  1s   -514.6704
  12-  1s   -514.6704
  13-  1s   -514.6704
  14-  1s   -514.6704
  15-  1s   -514.6685
  16-  1s   -514.6685
  17-  1s -93499.8608  2s -16932.1331  2p -14454.4916  3s  -4131.0987  3p  -3424.0054
       3d  -2728.3022  4s   -971.2359  4p   -738.2070  4d   -475.5365  4f   -186.7470
       5p   -107.8616
  18-  1s -93499.8608  2s -16932.1331  2p -14454.4916  3s  -4131.0987  3p  -3424.0054
       3d  -2728.3022  4s   -971.2359  4p   -738.2070  4d   -475.5365  4f   -186.7470
       5p   -107.8616
  19-  1s -93499.8583  2s -16932.1308  2p -14454.4893  3s  -4131.0965  3p  -3424.0031
       3d  -2728.3000  4s   -971.2338  4p   -738.2049  4d   -475.5344  4f   -186.7449
       5p   -107.8598
  20-  1s -93499.8583  2s -16932.1308  2p -14454.4893  3s  -4131.0965  3p  -3424.0031
       3d  -2728.3000  4s   -971.2338  4p   -738.2049  4d   -475.5344  4f   -186.7449
       5p   -107.8598
  21-  1s -93499.8583  2s -16932.1308  2p -14454.4893  3s  -4131.0965  3p  -3424.0031
       3d  -2728.3000  4s   -971.2338  4p   -738.2049  4d   -475.5344  4f   -186.7449
       5p   -107.8598
  22-  1s -93499.8583  2s -16932.1308  2p -14454.4893  3s  -4131.0965  3p  -3424.0031
       3d  -2728.3000  4s   -971.2338  4p   -738.2049  4d   -475.5344  4f   -186.7449
       5p   -107.8598
  23-  1s -93499.8608  2s -16932.1331  2p -14454.4916  3s  -4131.0987  3p  -3424.0054
       3d  -2728.3022  4s   -971.2359  4p   -738.2070  4d   -475.5365  4f   -186.7470
       5p   -107.8616
  24-  1s -93499.8608  2s -16932.1331  2p -14454.4916  3s  -4131.0987  3p  -3424.0054
       3d  -2728.3022  4s   -971.2359  4p   -738.2070  4d   -475.5365  4f   -186.7470
       5p   -107.8616
```

A level's depth is the highest filled level less its own energy:

| Site | Shell | Depth in r²SCAN (eV) | Depth in LAK (eV) |
| --- | --- | --- | --- |
| O1 | 1s | 517.547 | 518.102 |
| O2 | 1s | 517.650 | 518.246 |
| Po1 | 4f | 185.412 | 190.323 |

Its holes are made in a supercell of 96 atoms, in which a hole's images lie at least 11.5 Å away. The electron leaves the cell, whose charge a uniform background cancels.

The charge's images are screened by the electrons' permittivity, which r²SCAN gives, for independent particles and at zero frequency, as:

```
  frequency dependent      REAL DIELECTRIC FUNCTION (independent particle, no local field effects) density-density
     E(ev)        X           Y           Z
  ------------------------------------------------
    0.000000    6.501098    6.086896    6.789917
```

Only the diagonal is shown and used.

With it, Ewald's sum for a point charge in this supercell gives 0.286 eV, which the images have taken off the hole's energy and is added back.

A hole in O1's 1s shell, on a 2×2×2 mesh. The settings with the hole are below, and then the last cycles without it and with it.

```
ENCUT = 450
LREAL = Auto
NBANDS = 303
ISMEAR = 0
SIGMA = 0.03
METAGGA = R2SCAN
ICORELEVEL = 2
CLNT = 1
CLN = 1
CLL = 0
CLZ = 1
NELECT = 576.0

       N       E                     dE             d eps       ncg     rms          rms(c)
DAV:   7    -0.239691679554E+04    0.12886E-03   -0.94627E-04  5850   0.892E-02    0.374E-01
DAV:   8    -0.239691670323E+04    0.92314E-04   -0.57364E-04  4860   0.487E-02
   1 F= -.23969167E+04 E0= -.23969167E+04  d E =-.762126E-16
the core state eigenenergies are
   1-  1s   -512.3947

       N       E                     dE             d eps       ncg     rms          rms(c)
DAV:  18    -0.253073759910E+04   -0.78554E-04   -0.12145E-03  5175   0.707E-02    0.497E-01
DAV:  19    -0.253073764423E+04   -0.45135E-04   -0.60528E-05  3405   0.247E-02
   1 F= -.25307376E+04 E0= -.25307376E+04  d E =-.208501E-23
```

VASP's list of core levels for the supercell without the hole has it at -512.3947 eV. So the hole adds (-2530.738) − (-2396.917) + (-512.395) + 0.286 = -645.929 eV to the level's depth.

A hole in O2's 1s shell, on a 2×2×2 mesh. The settings with the hole are below, and then the last cycles without it and with it.

```
ENCUT = 450
LREAL = Auto
NBANDS = 303
ISMEAR = 0
SIGMA = 0.03
METAGGA = R2SCAN
ICORELEVEL = 2
CLNT = 1
CLN = 1
CLL = 0
CLZ = 1
NELECT = 576.0

       N       E                     dE             d eps       ncg     rms          rms(c)
DAV:  10    -0.239691872153E+04   -0.13799E-03   -0.22501E-03  5595   0.953E-02    0.384E-01
DAV:  11    -0.239691872002E+04    0.15117E-05   -0.15449E-04  3240   0.350E-02
   1 F= -.23969187E+04 E0= -.23969187E+04  d E =-.792822E-16
the core state eigenenergies are
   1-  1s   -512.4994

       N       E                     dE             d eps       ncg     rms          rms(c)
DAV:  14    -0.253058137489E+04   -0.14562E-03   -0.20803E-03  5505   0.718E-02    0.834E-01
DAV:  15    -0.253058135550E+04    0.19389E-04   -0.68694E-05  3570   0.194E-02
   1 F= -.25305814E+04 E0= -.25305814E+04  d E =-.655726E-21
```

VASP's list of core levels for the supercell without the hole has it at -512.4994 eV. So the hole adds (-2530.581) − (-2396.919) + (-512.499) + 0.286 = -645.876 eV to the level's depth.

A hole in Po1's 4f shell, on a 2×2×2 mesh. The settings with the hole are below, and then the last cycles without it and with it.

```
ENCUT = 450
LREAL = Auto
NBANDS = 309
ISMEAR = 0
SIGMA = 0.03
NELECT = 588.0
METAGGA = R2SCAN
ICORELEVEL = 2
CLNT = 2
CLN = 4
CLL = 3
CLZ = 1

       N       E                     dE             d eps       ncg     rms          rms(c)
DAV:  10    -0.239662246122E+04    0.10249E-03   -0.21479E-04  3024   0.363E-02    0.753E-02
DAV:  11    -0.239662248231E+04   -0.21096E-04   -0.41556E-05  2896   0.303E-02
   1 F= -.23966225E+04 E0= -.23966225E+04  d E =-.451348E-86
the core state eigenenergies are
  65-  1s -93462.8651  2s -16907.1513  2p -14426.9769  3s  -4118.6632  3p  -3410.9022
       3d  -2713.8341  4s   -964.3406  4p   -731.3777  4d   -468.5685  4f   -180.2033
       5p   -104.1930

       N       E                     dE             d eps       ncg     rms          rms(c)
DAV:  12    -0.272262056170E+04    0.14472E-02   -0.47245E-03  5544   0.155E-01    0.137E+00
DAV:  13    -0.272262055352E+04    0.81787E-05   -0.71686E-04  5984   0.715E-02
   1 F= -.27226206E+04 E0= -.27226206E+04  d E =-.461693E-16
```

VASP's list of core levels for the supercell without the hole has it at -180.2033 eV. So the hole adds (-2722.621) − (-2396.622) + (-180.203) + 0.286 = -505.915 eV to the level's depth.

| Site | Depth (eV) | Hole taken from | What it adds (eV) | Sum (eV) |
| --- | --- | --- | --- | --- |
| O1 | 517.547 | O1 | -645.929 | -128.382 |
| O2 | 517.650 | O2 | -645.876 | -128.226 |
| Po1 | 185.412 | Po1 | -505.915 | -320.503 |

## Po, a competing phase

Within 0.02 Å its space group is P3221, and its cell of 3 atoms has these vectors in Å, which fix x, y and z: a₁ = (3.9575, -2.2825, 0.0081); a₂ = (3.9575, 2.2825, 0.0081); a₃ = (-0.0054, 0.0000, 6.2515). Each atom's number in VASP's tables for this cell (a supercell has its own), its site and its fractional coordinates are:

```
  1 Po1   0.99999 0.71497 0.66688
  2 Po1   0.28503 0.00001 0.33312
  3 Po1   0.71505 0.28495 0.00000
```

| Site | Atoms in the cell | Neighbours (within 1.2 times either atom's nearest, as they are or scaled by covalent radii, with no atom but hydrogen between; a cation among anions lists only those) |
| --- | --- | --- |
| Po1 | 3 | 2 Po at 3.07 Å; 4 Po at 3.53 Å |

The ground state in r²SCAN, on a 8×8×6 mesh, where the Fermi level is at 2.6904, the highest filled level at 2.4662 and the lowest empty one at 2.8953 eV. Its core levels, by atom, are:

```
       N       E                     dE             d eps       ncg     rms          rms(c)
DAV:   8    -0.178107339898E+03   -0.10285E-06   -0.26217E-07  4650   0.160E-02
   1 F= -.17810734E+03 E0= -.17810734E+03  d E =-.902909E-05

the core state eigenenergies are
   1-  1s -93465.5911  2s -16909.9441  2p -14429.7674  3s  -4121.4581  3p  -3413.6966
       3d  -2716.6343  4s   -967.1149  4p   -734.1504  4d   -471.3417  4f   -182.9761
       5p   -106.8976
   2-  1s -93465.5911  2s -16909.9441  2p -14429.7674  3s  -4121.4581  3p  -3413.6966
       3d  -2716.6343  4s   -967.1149  4p   -734.1504  4d   -471.3417  4f   -182.9761
       5p   -106.8976
   3-  1s -93465.5963  2s -16909.9492  2p -14429.7725  3s  -4121.4633  3p  -3413.7018
       3d  -2716.6394  4s   -967.1201  4p   -734.1556  4d   -471.3469  4f   -182.9813
       5p   -106.9030
```

The ground state in LAK, on a 8×8×6 mesh, where the Fermi level is at 3.1427, the highest filled level at 2.9739 and the lowest empty one at 3.2852 eV. Its core levels, by atom, are:

```
       N       E                     dE             d eps       ncg     rms          rms(c)
DAV:   9     0.163352419098E+03    0.54470E-07   -0.93547E-07  4748   0.189E-02
   1 F= 0.16335242E+03 E0= 0.16335246E+03  d E =-.830261E-04

the core state eigenenergies are
   1-  1s -93500.5697  2s -16932.9200  2p -14455.2758  3s  -4131.8853  3p  -3424.7911
       3d  -2729.0942  4s   -972.0038  4p   -738.9740  4d   -476.3043  4f   -187.5138
       5p   -108.5933
   2-  1s -93500.5697  2s -16932.9200  2p -14455.2758  3s  -4131.8853  3p  -3424.7911
       3d  -2729.0942  4s   -972.0038  4p   -738.9740  4d   -476.3043  4f   -187.5138
       5p   -108.5933
   3-  1s -93500.5753  2s -16932.9255  2p -14455.2813  3s  -4131.8908  3p  -3424.7966
       3d  -2729.0997  4s   -972.0094  4p   -738.9795  4d   -476.3098  4f   -187.5194
       5p   -108.5990
```

A level's depth is the Fermi level less its own energy:

| Site | Shell | Depth in r²SCAN (eV) | Depth in LAK (eV) |
| --- | --- | --- | --- |
| Po1 | 4f | 185.668 | 190.658 |

Its holes are made in a supercell of 36 atoms, in which a hole's images lie at least 11.1 Å away. It is taken as a metal, so the electron stays in the cell.

A hole in Po1's 4f shell, on a 3×3×3 mesh. The settings with the hole are below, and then the last cycles without it and with it.

```
ENCUT = 450
LREAL = Auto
NBANDS = 131
ISMEAR = 0
SIGMA = 0.1
NELECT = 229.0
METAGGA = R2SCAN
ICORELEVEL = 2
CLNT = 1
CLN = 4
CLL = 3
CLZ = 1

       N       E                     dE             d eps       ncg     rms          rms(c)
DAV:   5    -0.214175794319E+04   -0.41108E-04   -0.66619E-04  4640   0.691E-02    0.130E-01
DAV:   6    -0.214175796918E+04   -0.25992E-04   -0.62672E-05  2672   0.365E-02
   1 F= -.21417580E+04 E0= -.21417579E+04  d E =-.417317E-04
the core state eigenenergies are
   1-  1s -93462.7364  2s -16907.0935  2p -14426.9166  3s  -4118.6120  3p  -3410.8506
       3d  -2713.7877  4s   -964.2754  4p   -731.3117  4d   -468.5035  4f   -180.1382
       5p   -104.0683

       N       E                     dE             d eps       ncg     rms          rms(c)
DAV:  25    -0.246316530302E+04   -0.49907E-03   -0.48567E-04  4034   0.534E-02    0.903E-01
DAV:  26    -0.246316531980E+04   -0.16782E-04   -0.14477E-05  2189   0.134E-02
   1 F= -.24631653E+04 E0= -.24631354E+04  d E =-.598193E-01
```

VASP's list of core levels for the supercell without the hole has it at -180.1382 eV, and that run has its Fermi level at 5.5329 eV. So the hole adds (-2463.135) − (-2141.758) + (-180.138) − (5.533) = -507.049 eV to the level's depth.

| Site | Depth (eV) | Hole taken from | What it adds (eV) | Sum (eV) |
| --- | --- | --- | --- | --- |
| Po1 | 185.668 | Po1 | -507.049 | -321.380 |

## Shifts

The mean of O's sums in GeO2, weighted by atoms, is -126.899 eV. So O1's line lies at -126.556 − (-126.899) = +0.34 eV from it. The column without the hole is the same difference of the depths alone, and the error bar is how much that changes in LAK.

| Element | Reference | Mean of its sums (eV) |
| --- | --- | --- |
| O | GeO2 | -126.899 |
| Ge | GeO2 | -12.137 |
| Po | PoO2 | -320.503 |

| Line | Phase | Site | Atoms | Reference | Shift (eV) | That shell's level, without the hole (eV) | Own hole |
| --- | --- | --- | --- | --- | --- | --- | --- |
| O 1s | S7 | O1 | 2 | GeO2 | +0.34 ± 0.16 | +0.98 | yes |
| O 1s | S7 | O2 | 2 | GeO2 | +0.18 ± 0.08 | +1.05 | no |
| O 1s | S7 | O3 | 2 | GeO2 | -0.65 ± 0.01 | +0.56 | yes |
| O 1s | S7 | O4 | 2 | GeO2 | -0.65 ± 0.01 | +0.57 | no |
| O 1s | S7 | O5 | 2 | GeO2 | +0.18 ± 0.08 | +1.05 | yes |
| O 1s | S7 | O6 | 2 | GeO2 | +0.34 ± 0.16 | +0.98 | no |
| O 1s | PoO2 | O1 | 8 | GeO2 | -1.48 ± 0.06 | -0.18 | yes |
| O 1s | PoO2 | O2 | 8 | GeO2 | -1.33 ± 0.01 | -0.08 | yes |
| Ge 3d | S7 | Ge1 | 2 | GeO2 | +0.29 ± 0.13 | +0.74 | yes |
| Ge 3d | S7 | Ge2 | 2 | GeO2 | +0.05 ± 0.09 | +0.58 | yes |
| Po 4f | S7 | Po1 | 2 | PoO2 | +0.14 ± 0.01 | +0.79 | yes |
| Po 4f | S7 | Po2 | 2 | PoO2 | -0.95 ± 0.12 | -0.18 | yes |
| Po 4f | Po | Po1 | 3 | PoO2 | -0.88 ± 0.08 | +0.26 | yes |

The spacing of two elements' lines needs no valence top, and no correction for images while both holes stay compact, so its change from a competing phase is the surer mark. Its error bar is how much the same change, taken from the depths alone, differs in LAK.

| Lines | Phase | Competing phase | Difference of the mean sums (eV) | The same in the competing phase (eV) | Change (eV) |
| --- | --- | --- | --- | --- | --- |
| Ge 3d − O 1s | S7 | GeO2 | 114.973 | 114.762 | +0.21 ± 0.02 |
| Po 4f − O 1s | S7 | PoO2 | -193.967 | -192.199 | -1.77 ± 0.06 |

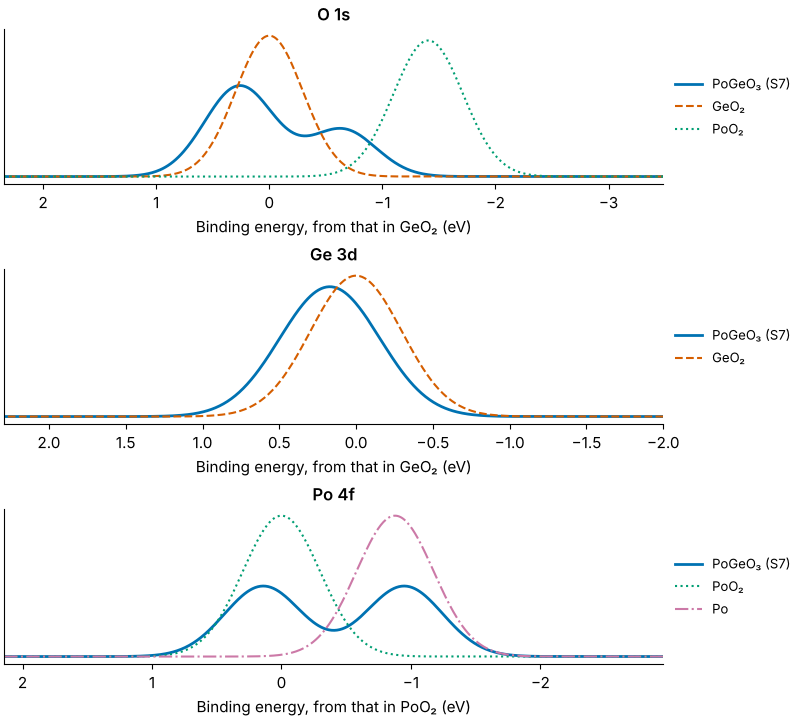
The core-level photoemission lines of PoGeO3 (S7) and of its competing phases, with a core hole, in r²SCAN. Each crystal's energies are counted from its own valence top, or Fermi level if it has no gap, so unless both are metals, an offset between two crystals' lines includes the difference between those zeros. Each panel's zero is the mean line of the phase that its axis names. Lines are drawn 0.7 eV wide, without spin–orbit partners or satellites.

## Wall times

Each is the whole time from the start to the converged result. Like runs can differ several times over from one machine to another.

```
VASP, r²SCAN, core levels, PoGeO3 (S7), 20 atoms, 500 eV, 5×4×3 k-points: 3.3 min on 16 virtual CPU cores (AMD EPYC)
VASP, LAK, core levels, PoGeO3 (S7), 20 atoms, 500 eV, 5×4×3 k-points: 4.3 min on 16 virtual CPU cores (Intel(R) Xeon(R) Processor @ 2.80GHz)
VASP, r²SCAN, permittivity, PoGeO3 (S7), 20 atoms, 450 eV, 7×6×4 k-points: 39.5 min on 16 virtual CPU cores (AMD EPYC)
VASP, r²SCAN, ground state, a hole in O1's 1s and its K edge, PoGeO3 (S7), 60 atoms, 450 eV, 3×3×3 k-points, then 640 bands on 3×3×3: 20.1 min on 16 virtual CPU cores (AMD EPYC)
VASP, r²SCAN, ground state, a hole in O3's 1s and its K edge, PoGeO3 (S7), 60 atoms, 450 eV, 3×3×3 k-points, then 640 bands on 3×3×3: 17.5 min on 16 virtual CPU cores (AMD EPYC)
VASP, r²SCAN, ground state, a hole in O5's 1s and its K edge, PoGeO3 (S7), 60 atoms, 450 eV, 3×3×3 k-points, then 640 bands on 3×3×3: 8.8 min on 16 virtual CPU cores (AMD EPYC)
VASP, r²SCAN, ground state and a hole in Ge1's 3d, PoGeO3 (S7), 60 atoms, 450 eV, 3×3×3 k-points: 11.8 min on 16 virtual CPU cores (AMD EPYC)
VASP, r²SCAN, ground state and a hole in Ge2's 3d, PoGeO3 (S7), 60 atoms, 450 eV, 3×3×3 k-points: 9.5 min on 16 virtual CPU cores (AMD EPYC)
VASP, r²SCAN, ground state and a hole in Po1's 4f, PoGeO3 (S7), 60 atoms, 450 eV, 3×3×3 k-points: 14.8 min on 16 virtual CPU cores (AMD EPYC)
VASP, r²SCAN, ground state and a hole in Po2's 4f, PoGeO3 (S7), 60 atoms, 450 eV, 3×3×3 k-points: 8.9 min on 16 virtual CPU cores (Intel(R) Xeon(R) Processor)
VASP, r²SCAN, core levels, GeO2, 6 atoms, 500 eV, 8×5×5 k-points: 0.27 min on 16 virtual CPU cores (AMD EPYC)
VASP, LAK, core levels, GeO2, 6 atoms, 500 eV, 8×5×5 k-points: 0.38 min on 16 virtual CPU cores (Intel(R) Xeon(R) Processor @ 2.80GHz)
VASP, r²SCAN, permittivity, GeO2, 6 atoms, 450 eV, 9×6×6 k-points: 0.70 min on 16 virtual CPU cores (AMD EPYC)
VASP, r²SCAN, ground state, a hole in O1's 1s and its K edge, GeO2, 48 atoms, 450 eV, 3×3×3 k-points, then 384 bands on 4×4×4: 9.8 min on 16 virtual CPU cores (Intel(R) Xeon(R) Processor)
VASP, r²SCAN, ground state and a hole in Ge1's 3d, GeO2, 48 atoms, 450 eV, 3×3×3 k-points: 3.5 min on 16 virtual CPU cores (AMD EPYC)
VASP, r²SCAN, core levels, PoO2, 24 atoms, 500 eV, 4×4×2 k-points: 3.7 min on 16 virtual CPU cores (AMD EPYC)
VASP, LAK, core levels, PoO2, 24 atoms, 500 eV, 4×4×2 k-points: 3.9 min on 16 virtual CPU cores (AMD EPYC)
VASP, r²SCAN, permittivity, PoO2, 24 atoms, 450 eV, 5×5×3 k-points: 4.0 min on 16 virtual CPU cores (AMD EPYC)
VASP, r²SCAN, ground state, a hole in O1's 1s and its K edge, PoO2, 96 atoms, 450 eV, 2×2×2 k-points, then 1140 bands on 3×3×3: 18.1 min on 60 virtual CPU cores (AMD EPYC)
VASP, r²SCAN, ground state, a hole in O2's 1s and its K edge, PoO2, 96 atoms, 450 eV, 2×2×2 k-points, then 1140 bands on 3×3×3: 18.6 min on 60 virtual CPU cores (AMD EPYC)
VASP, r²SCAN, ground state and a hole in Po1's 4f, PoO2, 96 atoms, 450 eV, 2×2×2 k-points: 17.9 min on 16 virtual CPU cores (AMD EPYC)
VASP, r²SCAN, core levels, Po, 3 atoms, 500 eV, 8×8×6 k-points: 0.60 min on 16 virtual CPU cores (AMD EPYC)
VASP, LAK, core levels, Po, 3 atoms, 500 eV, 8×8×6 k-points: 1.2 min on 16 virtual CPU cores (AMD EPYC)
VASP, r²SCAN, ground state and a hole in Po1's 4f, Po, 36 atoms, 450 eV, 3×3×3 k-points: 16.6 min on 16 virtual CPU cores (AMD EPYC)
```
